# The electronic properties of each polymorph of NaB4SbF16

The nominal charges in NaB4SbF16 are Na +1, B +3, Sb +3 and F -1. A search with a learned interatomic potential found its low states, of which a few were chosen to stand for the rest. The states were relaxed in DFT (VASP 6.6.1, r²SCAN+rVV10, PAW, a cutoff of 600 eV, no spin-orbit coupling and no U), keeping their symmetry. They were picked by the potential's energies, as the lowest states of the close polymorphs and of some unlike ones, with samples of the orderings, so some low states are left out. The relaxations used a coarser k-mesh than the final energies and bands. A structure is given by its space group, its conventional cell in Å and degrees, and one atom of each site, with its Wyckoff position and fractional coordinates. Wave vectors and meshes refer to the primitive cell that was calculated, which isn't always the one printed. An atom's neighbours are those within 1.2 times the distance of its nearest, with each distance scaled by the two atoms' covalent radii, and any within the sum of those radii.

The states, with their space group (at a looser tolerance than in the listed structures), their energy in meV per atom above the lowest in DFT and in the learned potential, their volume in Å³/atom, and their r²SCAN+rVV10 gap in eV:
S1 (an ordered state), Cc: 0.0, 0.0, 11.87, 6.28 (10.32 in the hybrid)
S2 (an ordered state), P1: +0.8, +1.0, 11.83, 6.43 (10.52 in the hybrid)
F1-1 (one ordering of polymorph F1), P1: +2.0, +1.9, 12.08, 6.32 (10.38 in the hybrid)
S81 (an ordered state), P-1: +2.7, +6.5, 12.12, 6.46 (10.63 in the hybrid)
S13 (an ordered state of polymorph S81), P-1: +2.8, +4.9, 12.12, 6.43 (10.60 in the hybrid)
S18 (an ordered state), P1: +3.0, +5.1, 11.93, 6.30 (10.51 in the hybrid)
S17 (an ordered state), P1: +5.0, +5.1, 12.22, 6.38 (10.46 in the hybrid)
F2-1 (one ordering of polymorph F2), P1: +5.6, +4.6, 12.35, 6.31 (10.32 in the hybrid)
F3-1 (one ordering of polymorph S2), P1: +5.8, +4.8, 12.16, 6.49 (10.61 in the hybrid)
S59 (an ordered state), P21: +6.0, +6.2, 12.21, 6.46 (10.62 in the hybrid)
S15 (an ordered state), P1: +6.3, +5.0, 12.29, 6.41 (10.48 in the hybrid)
S173 (an ordered state), P21: +8.5, +8.0, 12.46, 6.58 (10.68 in the hybrid)
S182 (an ordered state), P1: +10.6, +8.2, 12.87, 6.44 (10.49 in the hybrid)
S599 (an ordered state), P1: +10.7, +12.7, 12.13, 6.37 (10.38 in the hybrid)
F1-2 (an ordering of polymorph F1), P1: +11.1, +14.5, 12.00, 6.14 (10.18 in the hybrid)
F3-2 (an ordered state, assigned to no polymorph), P1: +13.6, +11.7, 12.59, 6.03 (10.07 in the hybrid)
S598 (an ordered state), C2: +14.2, +12.7, 12.20, 5.73 (9.56 in the hybrid)
S420 (an ordered state), P1: +14.5, +11.1, 13.60, 6.71 (10.78 in the hybrid)
F2-2 (an ordering of polymorph F2), P1: +16.7, +16.0, 12.35, 5.92 (9.85 in the hybrid)
S870 (an ordered state), P1: +17.2, +14.8, 13.02, 5.67 (9.67 in the hybrid)
S1304 (an ordered state), P1: +19.5, +17.7, 13.04, 5.84 (9.91 in the hybrid)
S1099 (an ordered state), P1: +20.0, +16.6, 13.33, 5.86 (9.94 in the hybrid)
F1-SQS (a special quasirandom structure of polymorph F1), P1: +20.4, +18.1, 12.76, 6.10 (10.09 in the hybrid)
The hybrid's share of exact exchange is 1/ε∞. For F1-1, F2-1, F3-1, S173, S182, S420, F3-2, S598, S599, F1-2, F2-2, F1-SQS, S59, S2, S13, S81, S15, S17 and S18 it was taken from another low structure's ε∞. Any other ordering takes its framework's.

The polymorphs in DFT, with the static energy of the lowest state calculated for each, in meV per atom above the lowest of all and then against the competing mixture:
S1: 0.0, -3.9
S2: +0.8, -3.0
F1: +2.0, -1.9
S81: +2.7, -1.1
S18: +3.0, -0.8
S17: +5.0, +1.2
F2: +5.6, +1.7
S59: +6.0, +2.2
S15: +6.3, +2.5
S173: +8.5, +4.6
S182: +10.6, +6.7
S599: +10.7, +6.8
S598: +14.2, +10.4
S420: +14.5, +10.6
S870: +17.2, +13.3
S1304: +19.5, +15.6
S1099: +20.0, +16.2
In static DFT NaB4SbF16 lies 3.9 meV/atom below SbF3, BF3 and NaBF4, which are DFT's lowest mixture of the solids that the potential put in a mixture at any temperature. With the potential's free energies shifted by DFT, the lowest polymorph with DFT and its free energy above the products in meV per atom are S1 at -0.4 at 100 K, S81 at +19.8 at 300 K, S81 at +53.4 at 450 K, S173 at +84.5 at 600 K and S870 at +155.8 at 900 K. On that basis, at 100 K NaB4SbF16 is within 5 meV/atom of BF3, NaBF4 and SbF3, which is taken as too close to call; at 300, 450 and 600 K it is unstable, and would split into NaBF4, SbF3 and BF3 gas; at 900 K it is unstable, and would split into NaBF4, BF3 gas and SbF3 gas.
Warning, printed by the script: in DFT, S81 relaxed into S13's structure, but keeps its own softer vibrations from the potential. Without it the lowest free energy would be up to 1.6 meV per atom (8%) higher, at 300 K.

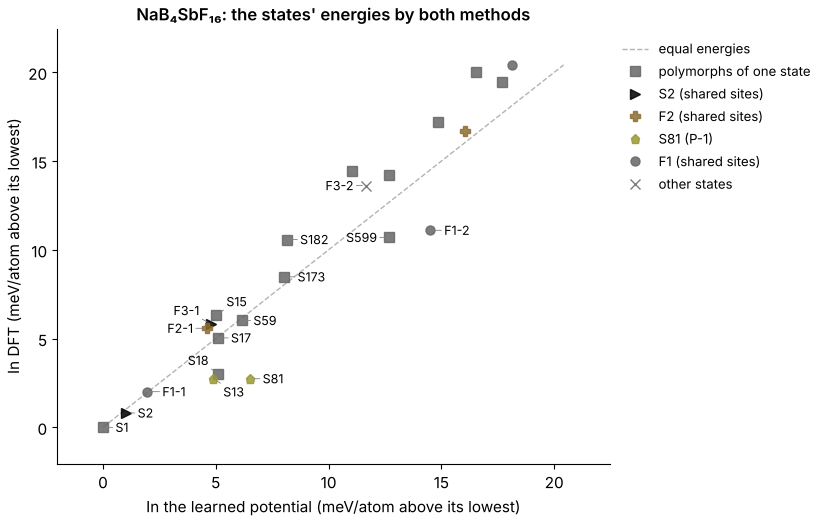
The static energies of the 23 states relaxed in r²SCAN+rVV10 against the learned potential's, by polymorph. Both put S1 lowest. After a common shift the two differ by 2.0 meV/atom, as a root mean square.

## Each polymorph's properties

Each polymorph has its own properties, averaged over its own orderings and no others. An ordering's share is the potential's, for all the orderings that it stands for, times the Boltzmann factor of what DFT changes in the energy of its cell. Where one ordering's DFT energy is rough, its polymorph keeps the potential's shares, and DFT moves no weight. An error of 1 meV per atom in a large cell is several kT, so DFT's shares can fall on one ordering by chance, and the average under the potential's own shares follows in brackets. The spread is that over the orderings. The polymorphs' properties are for static structures, with no thermal expansion and no shift of the gap by vibrations.

Polymorph S1, which is taken as one ordered structure:
volume: 11.87 Å³/atom
r²SCAN+rVV10 gap: 6.284 eV
r²SCAN+rVV10 direct gap: 6.284 eV
gap in the hybrid: 10.318 eV
mean inverse hole mass: 0.35 per electron mass
mean inverse electron mass: 0.39 per electron mass
framework's ε∞: 2.03

Polymorph S2 at 100 K, from its state S2 alone, its lowest in free energy:
volume: 11.83 Å³/atom
r²SCAN+rVV10 gap: 6.425 eV
r²SCAN+rVV10 direct gap: 6.425 eV
gap in the hybrid: 10.522 eV
mean inverse hole mass: 0.20 per electron mass
mean inverse electron mass: 0.29 per electron mass

Polymorph S2 at 200 K, from its state S2 alone, its lowest in free energy:
volume: 11.83 Å³/atom
r²SCAN+rVV10 gap: 6.425 eV
r²SCAN+rVV10 direct gap: 6.425 eV
gap in the hybrid: 10.522 eV
mean inverse hole mass: 0.20 per electron mass
mean inverse electron mass: 0.29 per electron mass

Polymorph S2 at 300 K, from its state S2 alone, its lowest in free energy:
volume: 11.83 Å³/atom
r²SCAN+rVV10 gap: 6.425 eV
r²SCAN+rVV10 direct gap: 6.425 eV
gap in the hybrid: 10.522 eV
mean inverse hole mass: 0.20 per electron mass
mean inverse electron mass: 0.29 per electron mass

Polymorph S2 at 450 K, from its state S2 alone, its lowest in free energy:
volume: 11.83 Å³/atom
r²SCAN+rVV10 gap: 6.425 eV
r²SCAN+rVV10 direct gap: 6.425 eV
gap in the hybrid: 10.522 eV
mean inverse hole mass: 0.20 per electron mass
mean inverse electron mass: 0.29 per electron mass

Polymorph S2 at 600 K, from its state S2 alone, its lowest in free energy:
volume: 11.83 Å³/atom
r²SCAN+rVV10 gap: 6.425 eV
r²SCAN+rVV10 direct gap: 6.425 eV
gap in the hybrid: 10.522 eV
mean inverse hole mass: 0.20 per electron mass
mean inverse electron mass: 0.29 per electron mass

Polymorph S2 at 750 K, from its state S2 alone, its lowest in free energy:
volume: 11.83 Å³/atom
r²SCAN+rVV10 gap: 6.425 eV
r²SCAN+rVV10 direct gap: 6.425 eV
gap in the hybrid: 10.522 eV
mean inverse hole mass: 0.20 per electron mass
mean inverse electron mass: 0.29 per electron mass

Polymorph S2 at 900 K, from its state S2 alone, its lowest in free energy:
volume: 11.83 Å³/atom
r²SCAN+rVV10 gap: 6.425 eV
r²SCAN+rVV10 direct gap: 6.425 eV
gap in the hybrid: 10.522 eV
mean inverse hole mass: 0.20 per electron mass
mean inverse electron mass: 0.29 per electron mass

Polymorph S2 at 1050 K, from its state S2 alone, its lowest in free energy:
volume: 11.83 Å³/atom
r²SCAN+rVV10 gap: 6.425 eV
r²SCAN+rVV10 direct gap: 6.425 eV
gap in the hybrid: 10.522 eV
mean inverse hole mass: 0.20 per electron mass
mean inverse electron mass: 0.29 per electron mass

Polymorph S2 at 1200 K, from its state S2 alone, its lowest in free energy:
volume: 11.83 Å³/atom
r²SCAN+rVV10 gap: 6.425 eV
r²SCAN+rVV10 direct gap: 6.425 eV
gap in the hybrid: 10.522 eV
mean inverse hole mass: 0.20 per electron mass
mean inverse electron mass: 0.29 per electron mass

Polymorph S2 at 1500 K, from its state S2 alone, its lowest in free energy:
volume: 11.83 Å³/atom
r²SCAN+rVV10 gap: 6.425 eV
r²SCAN+rVV10 direct gap: 6.425 eV
gap in the hybrid: 10.522 eV
mean inverse hole mass: 0.20 per electron mass
mean inverse electron mass: 0.29 per electron mass

Polymorph S2 at 1800 K, from its state F3-1 alone, its lowest in free energy:
volume: 12.16 Å³/atom
r²SCAN+rVV10 gap: 6.493 eV
r²SCAN+rVV10 direct gap: 6.497 eV
gap in the hybrid: 10.606 eV
mean inverse hole mass: 0.22 per electron mass
mean inverse electron mass: 0.33 per electron mass

Polymorph F1 at 100 K: F1-1 100%. That is 1.0 effective orderings, and the weights are the potential's.
volume: 12.08 Å³/atom
r²SCAN+rVV10 gap: 6.320 eV
r²SCAN+rVV10 direct gap: 6.346 eV
gap in the hybrid: 10.380 eV
mean inverse hole mass: 0.33 per electron mass
mean inverse electron mass: 0.21 per electron mass

Polymorph F1 at 200 K: F1-1 100%. That is 1.0 effective orderings, and the weights are the potential's.
volume: 12.08 Å³/atom
r²SCAN+rVV10 gap: 6.320 eV
r²SCAN+rVV10 direct gap: 6.346 eV
gap in the hybrid: 10.380 eV
mean inverse hole mass: 0.33 per electron mass
mean inverse electron mass: 0.21 per electron mass

Polymorph F1 at 300 K: F1-1 100%. That is 1.0 effective orderings, and the weights are the potential's.
volume: 12.08 Å³/atom
r²SCAN+rVV10 gap: 6.320 eV, spread 0.000 (6.320)
r²SCAN+rVV10 direct gap: 6.346 eV, spread 0.000 (6.346)
gap in the hybrid: 10.380 eV, spread 0.000 (10.380)
mean inverse hole mass: 0.33 per electron mass
mean inverse electron mass: 0.21 per electron mass

Polymorph F1 at 450 K: F1-1 100%. That is 1.0 effective orderings, and the weights are the potential's.
volume: 12.08 Å³/atom, spread 0.00 (12.08)
r²SCAN+rVV10 gap: 6.320 eV, spread 0.001 (6.320)
r²SCAN+rVV10 direct gap: 6.346 eV, spread 0.001 (6.346)
gap in the hybrid: 10.380 eV, spread 0.001 (10.380)
mean inverse hole mass: 0.33 per electron mass, spread 0.00 (0.33)
mean inverse electron mass: 0.21 per electron mass, spread 0.00 (0.21)

Polymorph F1 at 600 K: F1-1 100%. That is 1.0 effective orderings, and DFT moved 0.1% of the weight.
volume: 12.08 Å³/atom, spread 0.00 (12.08)
r²SCAN+rVV10 gap: 6.320 eV, spread 0.004 (6.320)
r²SCAN+rVV10 direct gap: 6.346 eV, spread 0.005 (6.346)
gap in the hybrid: 10.380 eV, spread 0.005 (10.380)
mean inverse hole mass: 0.33 per electron mass, spread 0.00 (0.33)
mean inverse electron mass: 0.21 per electron mass, spread 0.00 (0.21)

Polymorph F1 at 750 K: F1-1 100%. That is 1.0 effective orderings, and DFT moved 0.3% of the weight.
volume: 12.08 Å³/atom, spread 0.00 (12.08)
r²SCAN+rVV10 gap: 6.319 eV, spread 0.010 (6.320)
r²SCAN+rVV10 direct gap: 6.346 eV, spread 0.011 (6.346)
gap in the hybrid: 10.380 eV, spread 0.011 (10.380)
mean inverse hole mass: 0.33 per electron mass, spread 0.00 (0.33)
mean inverse electron mass: 0.21 per electron mass, spread 0.01 (0.21)

Polymorph F1 at 900 K: F1-1 99%. That is 1.0 effective orderings, and DFT moved 0.8% of the weight.
volume: 12.08 Å³/atom, spread 0.01 (12.08)
r²SCAN+rVV10 gap: 6.318 eV, spread 0.018 (6.320)
r²SCAN+rVV10 direct gap: 6.344 eV, spread 0.020 (6.346)
gap in the hybrid: 10.378 eV, spread 0.020 (10.380)
mean inverse hole mass: 0.33 per electron mass, spread 0.00 (0.33)
mean inverse electron mass: 0.21 per electron mass, spread 0.01 (0.21)

Polymorph F1 at 1050 K: F1-1 98%, F1-2 2.2%. That is 1.0 effective orderings, and DFT moved 1.8% of the weight.
volume: 12.08 Å³/atom, spread 0.01 (12.08)
r²SCAN+rVV10 gap: 6.316 eV, spread 0.026 (6.319)
r²SCAN+rVV10 direct gap: 6.342 eV, spread 0.029 (6.346)
gap in the hybrid: 10.376 eV, spread 0.029 (10.379)
mean inverse hole mass: 0.33 per electron mass, spread 0.00 (0.33)
mean inverse electron mass: 0.21 per electron mass, spread 0.01 (0.21)

Polymorph F1 at 1200 K: F1-1 96%, F1-2 3.9%. That is 1.1 effective orderings, and DFT moved 3.0% of the weight.
volume: 12.08 Å³/atom, spread 0.02 (12.08)
r²SCAN+rVV10 gap: 6.313 eV, spread 0.035 (6.318)
r²SCAN+rVV10 direct gap: 6.339 eV, spread 0.039 (6.345)
gap in the hybrid: 10.372 eV, spread 0.039 (10.378)
mean inverse hole mass: 0.33 per electron mass, spread 0.00 (0.33)
mean inverse electron mass: 0.21 per electron mass, spread 0.02 (0.21)

Polymorph F1 at 1500 K: F1-1 91%, F1-2 8.7%. That is 1.2 effective orderings, and DFT moved 5.9% of the weight.
volume: 12.07 Å³/atom, spread 0.02 (12.08)
r²SCAN+rVV10 gap: 6.304 eV, spread 0.050 (6.315)
r²SCAN+rVV10 direct gap: 6.329 eV, spread 0.056 (6.341)
gap in the hybrid: 10.363 eV, spread 0.056 (10.374)
mean inverse hole mass: 0.33 per electron mass, spread 0.00 (0.33)
mean inverse electron mass: 0.20 per electron mass, spread 0.03 (0.21)

Polymorph F1 at 1800 K: F1-1 86%, F1-2 14%. That is 1.3 effective orderings, and DFT moved 8.5% of the weight.
volume: 12.07 Å³/atom, spread 0.03 (12.08)
r²SCAN+rVV10 gap: 6.294 eV, spread 0.063 (6.309)
r²SCAN+rVV10 direct gap: 6.317 eV, spread 0.070 (6.335)
gap in the hybrid: 10.351 eV, spread 0.070 (10.368)
mean inverse hole mass: 0.33 per electron mass, spread 0.01 (0.33)
mean inverse electron mass: 0.20 per electron mass, spread 0.03 (0.21)

Polymorph S81, which is taken as one ordered structure:
volume: 12.12 Å³/atom
r²SCAN+rVV10 gap: 6.458 eV
r²SCAN+rVV10 direct gap: 6.487 eV
gap in the hybrid: 10.632 eV
mean inverse hole mass: 0.09 per electron mass
mean inverse electron mass: 0.08 per electron mass

Polymorph S18, which is taken as one ordered structure:
volume: 11.93 Å³/atom
r²SCAN+rVV10 gap: 6.301 eV
r²SCAN+rVV10 direct gap: 6.302 eV
gap in the hybrid: 10.511 eV
mean inverse hole mass: 0.40 per electron mass
mean inverse electron mass: 0.18 per electron mass

Polymorph S17, which is taken as one ordered structure:
volume: 12.22 Å³/atom
r²SCAN+rVV10 gap: 6.384 eV
r²SCAN+rVV10 direct gap: 6.384 eV
gap in the hybrid: 10.455 eV
mean inverse hole mass: 0.26 per electron mass
mean inverse electron mass: 0.47 per electron mass

Polymorph F2 at 100 K: F2-1 100%. That is 1.0 effective orderings, and the weights are the potential's.
volume: 12.35 Å³/atom
r²SCAN+rVV10 gap: 6.309 eV
r²SCAN+rVV10 direct gap: 6.380 eV
gap in the hybrid: 10.319 eV
mean inverse hole mass: 0.18 per electron mass
mean inverse electron mass: 0.31 per electron mass

Polymorph F2 at 200 K: F2-1 100%. That is 1.0 effective orderings, and the weights are the potential's.
volume: 12.35 Å³/atom
r²SCAN+rVV10 gap: 6.309 eV
r²SCAN+rVV10 direct gap: 6.380 eV
gap in the hybrid: 10.319 eV
mean inverse hole mass: 0.18 per electron mass
mean inverse electron mass: 0.31 per electron mass

Polymorph F2 at 300 K: F2-1 100%. That is 1.0 effective orderings, and the weights are the potential's.
volume: 12.35 Å³/atom
r²SCAN+rVV10 gap: 6.309 eV
r²SCAN+rVV10 direct gap: 6.380 eV
gap in the hybrid: 10.319 eV
mean inverse hole mass: 0.18 per electron mass
mean inverse electron mass: 0.31 per electron mass

Polymorph F2 at 450 K: F2-1 100%. That is 1.0 effective orderings, and the weights are the potential's.
volume: 12.35 Å³/atom
r²SCAN+rVV10 gap: 6.309 eV, spread 0.000 (6.309)
r²SCAN+rVV10 direct gap: 6.380 eV, spread 0.000 (6.380)
gap in the hybrid: 10.319 eV, spread 0.001 (10.319)
mean inverse hole mass: 0.18 per electron mass, spread 0.00 (0.18)
mean inverse electron mass: 0.31 per electron mass, spread 0.00 (0.31)

Polymorph F2 at 600 K: F2-1 100%. That is 1.0 effective orderings, and the weights are the potential's.
volume: 12.35 Å³/atom
r²SCAN+rVV10 gap: 6.309 eV, spread 0.003 (6.309)
r²SCAN+rVV10 direct gap: 6.380 eV, spread 0.003 (6.380)
gap in the hybrid: 10.319 eV, spread 0.003 (10.319)
mean inverse hole mass: 0.18 per electron mass, spread 0.00 (0.18)
mean inverse electron mass: 0.31 per electron mass, spread 0.00 (0.31)

Polymorph F2 at 750 K: F2-1 100%. That is 1.0 effective orderings, and DFT moved under 0.05% of the weight.
volume: 12.35 Å³/atom, spread 0.00 (12.35)
r²SCAN+rVV10 gap: 6.309 eV, spread 0.008 (6.309)
r²SCAN+rVV10 direct gap: 6.379 eV, spread 0.008 (6.379)
gap in the hybrid: 10.318 eV, spread 0.009 (10.318)
mean inverse hole mass: 0.18 per electron mass, spread 0.00 (0.18)
mean inverse electron mass: 0.31 per electron mass, spread 0.00 (0.31)

Polymorph F2 at 900 K: F2-1 100%. That is 1.0 effective orderings, and DFT moved under 0.05% of the weight.
volume: 12.35 Å³/atom, spread 0.00 (12.35)
r²SCAN+rVV10 gap: 6.308 eV, spread 0.016 (6.309)
r²SCAN+rVV10 direct gap: 6.379 eV, spread 0.018 (6.379)
gap in the hybrid: 10.318 eV, spread 0.019 (10.318)
mean inverse hole mass: 0.18 per electron mass, spread 0.01 (0.18)
mean inverse electron mass: 0.31 per electron mass, spread 0.01 (0.31)

Polymorph F2 at 1050 K: F2-1 99%. That is 1.0 effective orderings, and DFT moved 0.1% of the weight.
volume: 12.35 Å³/atom, spread 0.00 (12.35)
r²SCAN+rVV10 gap: 6.307 eV, spread 0.028 (6.307)
r²SCAN+rVV10 direct gap: 6.377 eV, spread 0.030 (6.378)
gap in the hybrid: 10.316 eV, spread 0.033 (10.316)
mean inverse hole mass: 0.18 per electron mass, spread 0.01 (0.18)
mean inverse electron mass: 0.31 per electron mass, spread 0.01 (0.31)

Polymorph F2 at 1200 K: F2-1 99%, F2-2 1.2%. That is 1.0 effective orderings, and DFT moved 0.1% of the weight.
volume: 12.35 Å³/atom, spread 0.00 (12.35)
r²SCAN+rVV10 gap: 6.305 eV, spread 0.041 (6.305)
r²SCAN+rVV10 direct gap: 6.375 eV, spread 0.045 (6.375)
gap in the hybrid: 10.313 eV, spread 0.050 (10.314)
mean inverse hole mass: 0.18 per electron mass, spread 0.01 (0.18)
mean inverse electron mass: 0.31 per electron mass, spread 0.02 (0.31)

Polymorph F2 at 1500 K: F2-1 96%, F2-2 3.7%. That is 1.1 effective orderings, and DFT moved 0.3% of the weight.
volume: 12.35 Å³/atom, spread 0.00 (12.35)
r²SCAN+rVV10 gap: 6.295 eV, spread 0.072 (6.296)
r²SCAN+rVV10 direct gap: 6.364 eV, spread 0.080 (6.365)
gap in the hybrid: 10.301 eV, spread 0.087 (10.303)
mean inverse hole mass: 0.18 per electron mass, spread 0.02 (0.18)
mean inverse electron mass: 0.30 per electron mass, spread 0.03 (0.30)

Polymorph F2 at 1800 K: F2-1 92%, F2-2 7.9%. That is 1.2 effective orderings, and DFT moved 0.6% of the weight.
volume: 12.35 Å³/atom, spread 0.00 (12.35)
r²SCAN+rVV10 gap: 6.279 eV, spread 0.104 (6.281)
r²SCAN+rVV10 direct gap: 6.346 eV, spread 0.114 (6.348)
gap in the hybrid: 10.282 eV, spread 0.126 (10.284)
mean inverse hole mass: 0.17 per electron mass, spread 0.03 (0.17)
mean inverse electron mass: 0.29 per electron mass, spread 0.05 (0.30)

Polymorph S59, which is taken as one ordered structure:
volume: 12.21 Å³/atom
r²SCAN+rVV10 gap: 6.458 eV
r²SCAN+rVV10 direct gap: 6.458 eV
gap in the hybrid: 10.621 eV
mean inverse hole mass: 0.11 per electron mass
mean inverse electron mass: 0.16 per electron mass

Polymorph S15, which is taken as one ordered structure:
volume: 12.29 Å³/atom
r²SCAN+rVV10 gap: 6.411 eV
r²SCAN+rVV10 direct gap: 6.449 eV
gap in the hybrid: 10.485 eV
mean inverse hole mass: 0.26 per electron mass
mean inverse electron mass: 0.21 per electron mass

Polymorph S173, which is taken as one ordered structure:
volume: 12.46 Å³/atom
r²SCAN+rVV10 gap: 6.581 eV
r²SCAN+rVV10 direct gap: 6.584 eV
gap in the hybrid: 10.681 eV
mean inverse hole mass: 0.20 per electron mass
mean inverse electron mass: 0.11 per electron mass

Polymorph S182, which is taken as one ordered structure:
volume: 12.87 Å³/atom
r²SCAN+rVV10 gap: 6.444 eV
r²SCAN+rVV10 direct gap: 6.453 eV
gap in the hybrid: 10.494 eV
mean inverse hole mass: 0.19 per electron mass
mean inverse electron mass: 0.14 per electron mass

Polymorph S599, which is taken as one ordered structure:
volume: 12.13 Å³/atom
r²SCAN+rVV10 gap: 6.372 eV
r²SCAN+rVV10 direct gap: 6.506 eV
gap in the hybrid: 10.383 eV
mean inverse hole mass: 0.16 per electron mass
mean inverse electron mass: 0.30 per electron mass

Polymorph S598, which is taken as one ordered structure:
volume: 12.20 Å³/atom
r²SCAN+rVV10 gap: 5.729 eV
r²SCAN+rVV10 direct gap: 5.729 eV
gap in the hybrid: 9.559 eV
mean inverse hole mass: 0.44 per electron mass
mean inverse electron mass: 0.52 per electron mass

Polymorph S420, which is taken as one ordered structure:
volume: 13.60 Å³/atom
r²SCAN+rVV10 gap: 6.710 eV
r²SCAN+rVV10 direct gap: 6.721 eV
gap in the hybrid: 10.778 eV
mean inverse hole mass: 0.05 per electron mass
mean inverse electron mass: 0.32 per electron mass

Polymorph S870, which is taken as one ordered structure:
volume: 13.02 Å³/atom
r²SCAN+rVV10 gap: 5.675 eV
r²SCAN+rVV10 direct gap: 5.883 eV
gap in the hybrid: 9.672 eV
mean inverse hole mass: 0.43 per electron mass
mean inverse electron mass: 0.64 per electron mass
framework's ε∞: 1.92

Polymorph S1304, which is taken as one ordered structure:
volume: 13.04 Å³/atom
r²SCAN+rVV10 gap: 5.838 eV
r²SCAN+rVV10 direct gap: 6.053 eV
gap in the hybrid: 9.911 eV
mean inverse hole mass: 0.29 per electron mass
mean inverse electron mass: 0.43 per electron mass
framework's ε∞: 1.91

Polymorph S1099, which is taken as one ordered structure:
volume: 13.33 Å³/atom
r²SCAN+rVV10 gap: 5.864 eV
r²SCAN+rVV10 direct gap: 6.115 eV
gap in the hybrid: 9.936 eV
mean inverse hole mass: 0.33 per electron mass
mean inverse electron mass: 0.68 per electron mass
framework's ε∞: 1.90

The average r²SCAN+rVV10 gap of polymorph F2 at 900 K, as each ordering's share times its value:
F2-1: 0.9982 × 6.309 = 6.2977
F2-2: 0.0018 × 5.924 = 0.0104
The sum is 6.3081 over shares of 1.0000, which gives 6.308 eV.

The average r²SCAN+rVV10 gap of polymorph F1 at 900 K, as each ordering's share times its value:
F1-1: 0.9902 × 6.320 = 6.2580
F1-2: 0.0098 × 6.142 = 0.0600
The sum is 6.3180 over shares of 1.0000, which gives 6.318 eV.

The mean density of states of polymorph S2 at 300 K, per eV and atom, every 0.2 eV from -8 eV, with each ordering's valence top or Fermi level at 0:
0.10 0.28 0.12 0.07 0.08 0.16 0.10 0.17 0.31 0.29 0.20 0.19 0.57 0.70 0.75 0.76 0.87 0.60 0.41 0.11 0.19 0.24 0.23 0.53 0.73 0.69 0.64 0.74 0.78 0.80 0.98 1.28 1.47 1.26 1.49 1.14 0.99 0.36 0.18 0.15 0.12 0.01 0.00 0.00 0.00 0.00 0.00 0.00 0.00 0.00 0.00 0.00 0.00 0.00 0.00 0.00 0.00 0.00 0.00 0.00 0.00 0.00 0.00 0.00 0.00 0.00 0.00 0.00 0.00 0.00 0.00 0.00 0.09 0.29 0.24 0.25 0.04 0.00 0.02 0.12 0.09 0.07 0.09 0.06 0.01 0.00 0.01 0.01 0.04 0.04 0.05 0.02 0.04 0.12 0.09 0.04 0.10 0.10 0.12 0.17 0.17 0.14 0.24 0.28 0.25 0.24 0.29 0.35 0.34 0.34 0.37

The mean density of states of polymorph S2 at 900 K, per eV and atom, every 0.2 eV from -8 eV, with each ordering's valence top or Fermi level at 0:
0.10 0.28 0.12 0.07 0.08 0.16 0.10 0.17 0.31 0.29 0.20 0.19 0.57 0.70 0.75 0.76 0.87 0.60 0.41 0.11 0.19 0.24 0.23 0.53 0.73 0.69 0.64 0.74 0.78 0.80 0.98 1.28 1.47 1.26 1.49 1.14 0.99 0.36 0.18 0.15 0.12 0.01 0.00 0.00 0.00 0.00 0.00 0.00 0.00 0.00 0.00 0.00 0.00 0.00 0.00 0.00 0.00 0.00 0.00 0.00 0.00 0.00 0.00 0.00 0.00 0.00 0.00 0.00 0.00 0.00 0.00 0.00 0.09 0.29 0.24 0.25 0.04 0.00 0.02 0.12 0.09 0.07 0.09 0.06 0.01 0.00 0.01 0.01 0.04 0.04 0.05 0.02 0.04 0.12 0.09 0.04 0.10 0.10 0.12 0.17 0.17 0.14 0.24 0.28 0.25 0.24 0.29 0.35 0.34 0.34 0.37

The mean density of states of polymorph F2 at 300 K, per eV and atom, every 0.2 eV from -8 eV, with each ordering's valence top or Fermi level at 0:
0.21 0.28 0.06 0.09 0.25 0.32 0.12 0.12 0.27 0.44 0.64 0.56 0.59 0.83 0.76 0.53 0.49 0.32 0.03 0.08 0.35 0.27 0.42 0.72 1.03 1.05 0.94 0.94 0.87 0.85 1.12 1.36 1.41 1.50 0.92 0.58 0.16 0.03 0.14 0.14 0.14 0.01 0.00 0.00 0.00 0.00 0.00 0.00 0.00 0.00 0.00 0.00 0.00 0.00 0.00 0.00 0.00 0.00 0.00 0.00 0.00 0.00 0.00 0.00 0.00 0.00 0.00 0.00 0.00 0.00 0.00

The mean density of states of polymorph F2 at 900 K, per eV and atom, every 0.2 eV from -8 eV, with each ordering's valence top or Fermi level at 0:
0.21 0.28 0.06 0.09 0.25 0.32 0.12 0.12 0.27 0.44 0.64 0.56 0.59 0.83 0.76 0.53 0.49 0.32 0.03 0.08 0.35 0.27 0.42 0.72 1.03 1.05 0.94 0.94 0.87 0.85 1.12 1.36 1.41 1.50 0.92 0.58 0.16 0.03 0.14 0.14 0.14 0.01 0.00 0.00 0.00 0.00 0.00 0.00 0.00 0.00 0.00 0.00 0.00 0.00 0.00 0.00 0.00 0.00 0.00 0.00 0.00 0.00 0.00 0.00 0.00 0.00 0.00 0.00 0.00 0.00 0.00

The mean density of states of polymorph F1 at 300 K, per eV and atom, every 0.2 eV from -8 eV, with each ordering's valence top or Fermi level at 0:
0.30 0.09 0.08 0.05 0.19 0.13 0.26 0.28 0.27 0.17 0.30 0.63 0.67 0.84 0.59 0.62 0.78 0.46 0.16 0.28 0.13 0.31 0.39 0.78 0.75 0.58 0.69 0.91 0.91 0.92 1.28 1.31 1.53 1.35 1.12 0.73 0.41 0.19 0.14 0.08 0.11 0.01 0.00 0.00 0.00 0.00 0.00 0.00 0.00 0.00 0.00 0.00 0.00 0.00 0.00 0.00 0.00 0.00 0.00 0.00 0.00 0.00 0.00 0.00 0.00 0.00 0.00 0.00 0.00 0.00 0.00

The mean density of states of polymorph F1 at 900 K, per eV and atom, every 0.2 eV from -8 eV, with each ordering's valence top or Fermi level at 0:
0.30 0.08 0.08 0.05 0.19 0.13 0.26 0.28 0.27 0.17 0.30 0.63 0.67 0.84 0.60 0.62 0.77 0.46 0.16 0.28 0.13 0.31 0.39 0.77 0.74 0.58 0.69 0.91 0.91 0.92 1.27 1.31 1.53 1.35 1.13 0.73 0.41 0.19 0.14 0.08 0.11 0.01 0.00 0.00 0.00 0.00 0.00 0.00 0.00 0.00 0.00 0.00 0.00 0.00 0.00 0.00 0.00 0.00 0.00 0.00 0.00 0.00 0.00 0.00 0.00 0.00 0.00 0.00 0.00 0.00 0.00

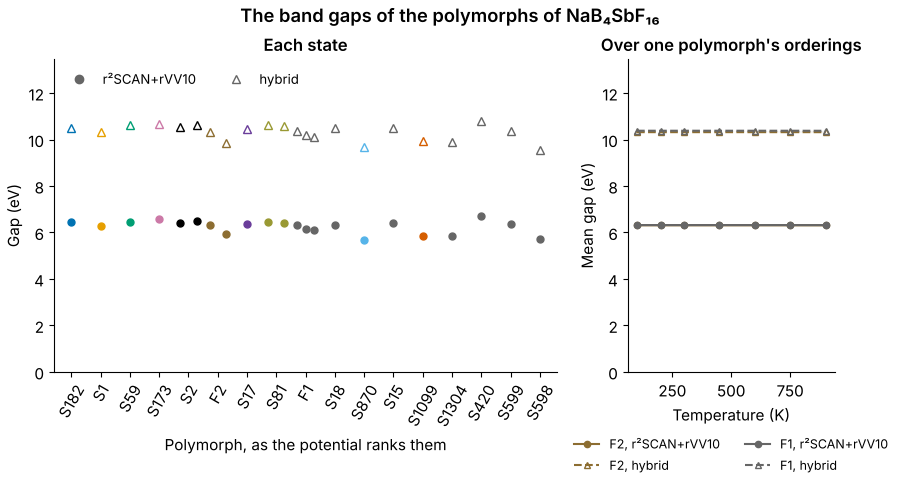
Left, the gaps of each polymorph's states that have DFT, with the hybrid's as triangles; in r²SCAN+rVV10 S182 has 6.44 eV. Right, each polymorph with shared sites averaged over its own static orderings alone, with their spread shaded. In r²SCAN+rVV10 F2 has 6.31 eV at 300 K and 6.31 at 900 K; F1 has 6.32 eV at 300 K and 6.32 at 900 K.

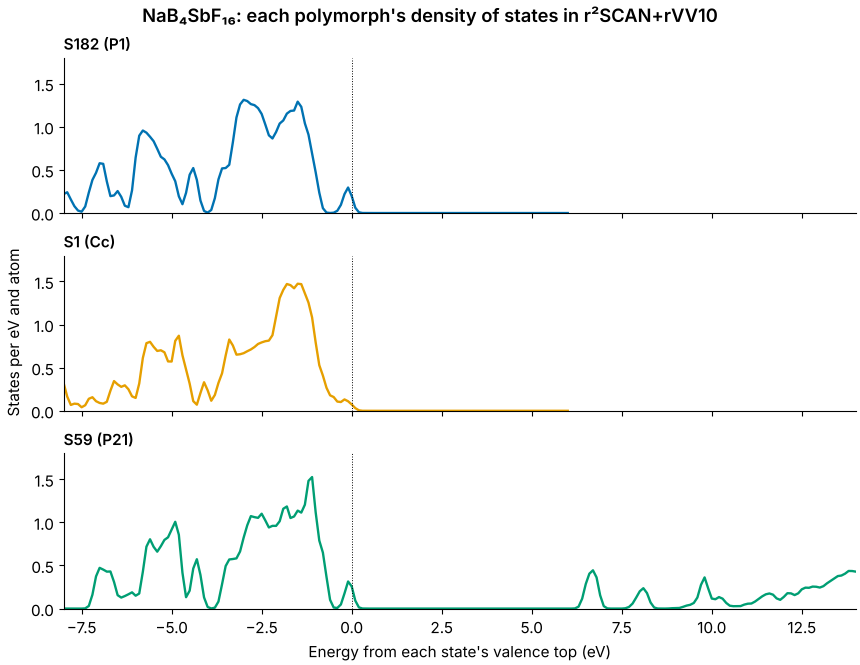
The density of states of S182, S1 and S59, the lowest 3 polymorphs in the potential at 300 K that have DFT. Each state's valence top is put at 0, and each is smeared by 0.1 eV. The curve is known only up to 6.0 eV, which is below the conduction band.
